# Phonon polaritons: YScAl16Hg2O28, polymorph F2

The nominal charges in YScAl16Hg2O28 are Y +3, Sc +3, Al +3, Hg +1 and O -2.

The state of this polymorph that was run is F2-1.

The modes are from r²SCAN+rVV10, and the response to a field from r²SCAN, in our DFT code.

Light and a polar vibration of the same frequency mix into a phonon polariton. Its wave vector is k = 2πν√ε(ν), where ε(ν) is ε∞ plus each mode's S/(ν₀² − ν²). The strengths S follow from the Born charges and the modes, and are printed in the log of the infrared spectrum.

With ε∞ of 3.270, 3.775 and 3.363 along x, y and z, and without damping, these give the following. A dash marks a negative permittivity, at which no wave travels. Only the diagonal is used, which is approximate in a crystal of this low symmetry.

| cm⁻¹ | ε xx | ε yy | ε zz | k/2π along x, y, z's fields (cm⁻¹) |
| --- | --- | --- | --- | --- |
| 15.4 | 12.26 | 12.19 | 13.45 | 54 54 56 |
| 30.4 | 5.11 | 12.44 | 7.68 | 69 107 84 |
| 45.4 | 10.89 | 14.78 | 15.02 | 150 175 176 |
| 60.4 | 7.27 | 7.34 | 3.81 | 163 164 118 |
| 75.4 | 11.18 | 13.00 | 14.05 | 252 272 283 |
| 90.4 | 13.06 | 16.49 | 5.50 | 327 367 212 |
| 105.4 | 10.57 | 6.52 | 8.31 | 343 269 304 |
| 120.4 | 528.32 | 302.70 | 159.04 | 2767 2095 1518 |
| 135.4 | 10.68 | 10.13 | 10.52 | 442 431 439 |
| 150.4 | 22.95 | 18.91 | 14.87 | 720 654 580 |
| 165.4 | 12.11 | 11.90 | 12.73 | 576 571 590 |
| 180.4 | 5.16 | 10.95 | 53.74 | 410 597 1322 |
| 195.4 | 13.27 | 17.19 | 13.90 | 712 810 729 |
| 210.4 | 11.05 | 16.26 | 11.20 | 699 848 704 |
| 225.4 | 20.28 | 10.84 | 27.48 | 1015 742 1182 |
| 240.4 | 22.34 | 9.57 | 120.60 | 1136 744 2640 |
| 255.4 | 193.02 | 15.39 | 3.63 | 3548 1002 487 |
| 270.4 | -6.01 | 11.05 | 7.72 | – 899 751 |
| 285.4 | 15.71 | 8.71 | 6.04 | 1131 842 701 |
| 300.4 | 10.63 | 11.44 | 10.29 | 979 1016 964 |
| 315.4 | 19.41 | 38.67 | 16.90 | 1390 1961 1297 |
| 330.4 | -28.29 | -40.46 | -29.54 | – – – |
| 345.4 | 5.95 | 9.81 | -27.71 | 843 1082 – |
| 360.4 | 2.77 | 13.66 | 2.02 | 600 1332 512 |
| 375.4 | -3.22 | -4.75 | 7.42 | – – 1022 |
| 390.4 | 2.05 | 9.18 | 15.61 | 560 1183 1543 |
| 405.4 | 20.97 | -14.58 | 21.02 | 1857 – 1859 |
| 420.4 | -2.52 | 5.46 | -4.60 | – 983 – |
| 435.4 | -6.40 | -17.72 | -2.03 | – – – |
| 450.4 | 58.60 | 33.96 | 27.55 | 3448 2625 2364 |
| 465.4 | 17.82 | 10.83 | 54.12 | 1965 1532 3424 |
| 480.4 | 3.36 | 9.63 | -2.29 | 881 1491 – |
| 495.4 | 10.29 | 39.14 | 0.26 | 1589 3099 252 |
| 510.4 | -5.43 | 7.84 | 2.34 | – 1429 780 |
| 525.4 | 7.83 | 43.67 | 2.05 | 1470 3472 752 |
| 540.4 | -0.99 | -68.75 | 4.40 | – – 1134 |
| 555.4 | 1.91 | -7.00 | 3.08 | 767 – 975 |
| 570.4 | -49.41 | -69.50 | 5.16 | – – 1296 |
| 585.4 | -4.28 | -3.24 | 9.51 | – – 1805 |
| 600.4 | 12.04 | -11.77 | 28.18 | 2084 – 3187 |
| 615.4 | -5.28 | -2.69 | -55.10 | – – – |
| 630.4 | 3.76 | 2.81 | -9.37 | 1223 1056 – |
| 645.4 | 133.83 | 5.21 | 48.25 | 7466 1473 4483 |
| 660.4 | -5.55 | -1.90 | -13.65 | – – – |
| 675.4 | 3.53 | 10.41 | -1.88 | 1270 2179 – |
| 690.4 | -4.77 | -2.95 | -0.52 | – – – |
| 705.4 | -8.32 | -2.56 | 0.28 | – – 374 |
| 720.4 | -5.56 | -0.53 | -2.91 | – – – |
| 735.4 | -6.55 | -51.35 | -60.85 | – – – |
| 750.4 | -87.24 | -3.31 | -53.75 | – – – |
| 765.4 | -1.93 | -1.24 | -11.87 | – – – |
| 780.4 | 0.11 | -1.07 | 4.32 | 258 – 1621 |
| 795.4 | 4.75 | 1.76 | 1.25 | 1734 1054 890 |
| 810.4 | -1.03 | -1.27 | -2.09 | – – – |
| 825.4 | 1.17 | 1.39 | -0.04 | 894 973 – |
| 840.4 | -8.63 | -7.05 | -3.97 | – – – |
| 855.4 | 0.54 | 0.59 | 3.96 | 628 658 1702 |
| 870.4 | 11.00 | 18.19 | 2.35 | 2887 3712 1335 |
| 885.4 | -0.24 | 0.10 | -0.22 | – 282 – |
| 900.4 | 0.32 | 0.77 | 0.33 | 507 788 521 |
| 915.4 | 0.84 | 1.58 | 1.12 | 837 1149 969 |
| 930.4 | 0.46 | 0.44 | 0.04 | 628 619 193 |
| 945.4 | 0.81 | 1.03 | 0.62 | 851 960 747 |
| 960.4 | 1.00 | 1.27 | 0.87 | 959 1083 895 |
| 975.4 | 1.14 | 1.44 | 1.04 | 1043 1172 997 |
| 990.4 | 1.27 | 1.58 | 1.19 | 1114 1246 1079 |
| 1005.4 | 1.37 | 1.70 | 1.31 | 1178 1312 1151 |
| 1020.4 | 1.47 | 1.81 | 1.42 | 1236 1372 1215 |
| 1035.4 | 1.55 | 1.90 | 1.52 | 1291 1428 1275 |
| 1050.4 | 1.63 | 1.99 | 1.60 | 1342 1481 1330 |
| 1065.4 | 1.70 | 2.07 | 1.68 | 1391 1531 1382 |
| 1080.4 | 1.77 | 2.14 | 1.76 | 1437 1579 1431 |
| 1095.4 | 1.83 | 2.20 | 1.82 | 1482 1626 1479 |
| 1110.4 | 1.89 | 2.26 | 1.88 | 1525 1671 1524 |
| 1125.4 | 1.94 | 2.32 | 1.94 | 1567 1715 1569 |
| 1140.4 | 1.99 | 2.38 | 2.00 | 1608 1758 1611 |
| 1155.4 | 2.04 | 2.43 | 2.05 | 1648 1800 1653 |
| 1170.4 | 2.08 | 2.47 | 2.09 | 1687 1840 1694 |

Where some of the whole tensor's principal values are negative and others positive the crystal is hyperbolic, and guides light on cones. These are the ranges over which the number of negative values stays the same, leaving out those narrower than 3 cm⁻¹:

| From (cm⁻¹) | To (cm⁻¹) | Signs |
| --- | --- | --- |
| 83 | 87 | one principal value negative |
| 97 | 103 | one principal value negative |
| 175 | 178 | one principal value negative |
| 200 | 204 | one principal value negative |
| 237 | 240 | one principal value negative |
| 241 | 244 | one principal value negative |
| 252 | 255 | one principal value negative |
| 256 | 259 | one principal value negative |
| 290 | 295 | one principal value negative |
| 327 | 330 | one principal value negative |
| 344 | 352 | one principal value negative |
| 370 | 373 | one principal value negative |
| 386 | 391 | one principal value negative |
| 403 | 408 | one principal value negative |
| 418 | 421 | two negative |
| 423 | 429 | one principal value negative |
| 435 | 442 | one principal value negative |
| 453 | 456 | two negative |
| 461 | 465 | one principal value negative |
| 467 | 470 | two negative |
| 476 | 484 | one principal value negative |
| 487 | 493 | one principal value negative |
| 493 | 496 | two negative |
| 522 | 526 | one principal value negative |
| 539 | 549 | one principal value negative |
| 554 | 561 | one principal value negative |
| 581 | 587 | two negative |
| 594 | 598 | one principal value negative |
| 599 | 606 | one principal value negative |
| 607 | 610 | one principal value negative |
| 611 | 616 | all three negative |
| 616 | 620 | two negative |
| 620 | 625 | all three negative |
| 625 | 629 | two negative |
| 629 | 633 | one principal value negative |
| 636 | 645 | two negative |
| 646 | 653 | two negative |
| 654 | 659 | two negative |
| 666 | 670 | two negative |
| 671 | 677 | two negative |
| 678 | 688 | two negative |
| 689 | 692 | two negative |
| 695 | 700 | one principal value negative |
| 704 | 709 | two negative |
| 709 | 712 | one principal value negative |
| 716 | 724 | two negative |
| 730 | 733 | two negative |
| 736 | 741 | two negative |
| 741 | 746 | one principal value negative |
| 746 | 750 | one principal value negative |
| 753 | 759 | all three negative |
| 759 | 764 | two negative |
| 773 | 778 | two negative |
| 778 | 783 | one principal value negative |
| 784 | 791 | two negative |
| 792 | 797 | two negative |
| 803 | 816 | all three negative |
| 819 | 830 | one principal value negative |
| 833 | 840 | one principal value negative |
| 840 | 843 | two negative |
| 844 | 847 | one principal value negative |
| 847 | 853 | two negative |
| 853 | 858 | one principal value negative |
| 858 | 871 | two negative |
| 872 | 891 | two negative |
| 891 | 896 | one principal value negative |
| 923 | 936 | one principal value negative |

A flat face binds a surface polariton near where ε rises through −1, and a small sphere resonates where it rises through −2. Taking each axis as if it were isotropic, and leaving out crossings that lie within 1 cm⁻¹ of a mode with strength along that axis:

| Axis | ε = −1 (cm⁻¹) | ε = −2 (cm⁻¹) |
| --- | --- | --- |
| x | 29, 98, 122, 178, 202, 239, 259, 271, 294, 334, 360, 371, 376, 389, 413, 421, 424, 437, 458, 464, 471, 494, 498, 500, 511, 521, 538, 540, 572, 579, 587, 616, 629, 641, 651, 658, 661, 672, 683, 692, 698, 702, 711, 724, 728, 740, 763, 767, 771, 776, 785, 793, 811, 832, 843, 852, 861, 877, 924 | 29, 98, 122, 178, 201, 239, 259, 271, 294, 333, 342, 359, 371, 376, 389, 413, 421, 437, 458, 463, 470, 494, 497, 511, 521, 540, 572, 579, 587, 616, 628, 640, 651, 657, 661, 683, 691, 698, 702, 710, 723, 727, 737, 761, 765, 774, 802, 806, 832, 842, 850, 859, 874 |
| y | 100, 122, 202, 221, 239, 276, 279, 332, 355, 376, 388, 416, 438, 455, 463, 470, 477, 490, 501, 525, 528, 552, 558, 575, 586, 619, 624, 643, 655, 661, 672, 685, 692, 707, 720, 733, 742, 748, 766, 781, 794, 800, 812, 834, 844, 877, 925 | 100, 121, 202, 221, 238, 276, 332, 355, 376, 388, 416, 438, 455, 463, 470, 477, 490, 501, 525, 528, 552, 557, 575, 586, 617, 622, 641, 655, 660, 672, 684, 691, 706, 719, 733, 741, 748, 777, 793, 799, 808, 832, 842, 875, 924 |
| z | 64, 86, 184, 202, 228, 234, 243, 255, 359, 403, 413, 416, 421, 428, 436, 446, 461, 481, 490, 495, 552, 582, 643, 656, 676, 684, 690, 697, 701, 704, 722, 727, 731, 737, 761, 775, 794, 818, 833, 842, 849, 867, 875, 925 | 64, 86, 184, 201, 228, 234, 243, 254, 350, 413, 416, 421, 428, 435, 446, 461, 481, 490, 495, 502, 524, 552, 582, 643, 652, 655, 675, 682, 689, 697, 721, 727, 737, 760, 790, 793, 802, 811, 831, 841, 848, 864, 872, 924 |

With a break of under 0.5 cm⁻¹ taken as none, the widest band in which ε is under −1 is 750.2–762.7 cm⁻¹ along x, 598.6–618.5 cm⁻¹ along y and 610.3–633.0 cm⁻¹ along z. Such a band can end within 1 cm⁻¹ of a mode, and so at a crossing that the table leaves out.

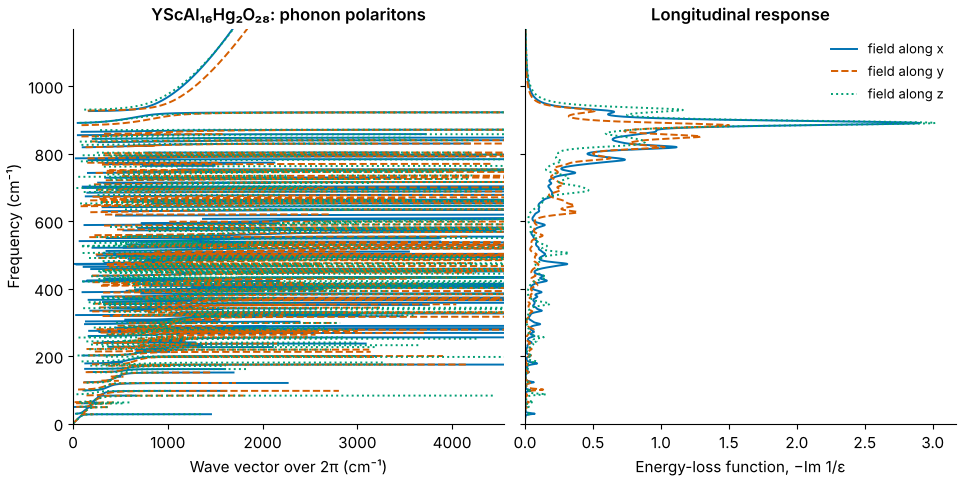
Left: the dispersion of light in polymorph F2 of YScAl16Hg2O28, without damping, for a field along each Cartesian axis. No wave travels where a curve is missing. Right: the energy-loss function with the assumed widths, which peaks at the longitudinal frequencies.

The widest ranges over which it is hyperbolic without a break, on a grid with steps of 0.19 cm⁻¹, are 816–871, 771–797 and 872–896 cm⁻¹.
